# Isotope shifts of the vibrations: Ti6Sn2PbBr36, polymorph F1

The nominal charges in Ti6Sn2PbBr36 are Ti +4, Sn +4, Pb +4 and Br -1.

## Ordering F1-10 (P1)

It stands for 51% of the polymorph at 300 K. Its modes are its own, so what follows isn't averaged with other orderings.

The modes are from r²SCAN+rVV10, in our DFT code.

Changing an isotope changes the masses and leaves the force constants alone, so the shifts show which atoms each line belongs to. The dynamical matrix was built again from the force constants that were calculated for the vibrations at Γ, with each of the elements below in turn given another mass, and modes were paired by the overlap of their eigenvectors. A star marks a pair whose squared overlap is under 0.7, where the new mass mixes neighbouring modes and the shift means little. The masses are physical constants.

| Element | Usual mass (amu) | Substituted mass (amu) |
| --- | --- | --- |
| Ti | 47.867 | 49.945 |
| Br | 79.904 | 80.916 |
| Sn | 118.710 | 123.905 |

| cm⁻¹ | Symmetry | Ti's share (%), and shift with ⁵⁰Ti (cm⁻¹) | Br's share (%), and shift with ⁸¹Br (cm⁻¹) | Sn's share (%), and shift with ¹²⁴Sn (cm⁻¹) |
| --- | --- | --- | --- | --- |
| 26.2 | A | 4, -0.02 | 78, -0.13 | 5, -0.03 |
| 26.6 | A | 3, -0.02 | 83, -0.14 | 4, -0.02 |
| 27.0 | A | 3, -0.02 | 69, -0.12 | 4, -0.03 |
| 28.2 | A | 4, -0.03 | 78, -0.14 | 8, -0.05 |
| 28.5 | A | 6, -0.04 | 83, -0.15 | 5, -0.03 |
| 28.9 | A | 3, -0.02 | 86, -0.16 | 6, -0.04 |
| 29.5 | A | 7, -0.05 | 88, -0.16 | 2, -0.02 |
| 31.4 | A | 3, -0.02 | 83, -0.16 | 8, -0.06 |
| 31.8 | A | 9, -0.06 | 83, -0.17 | 6, -0.04 |
| 32.2 | A | 7, -0.05 | 81, -0.16 | 9, -0.06 |
| 32.6 | A | 8, -0.05 | 81, -0.17 | 9, -0.06 |
| 33.0 | A | 11, -0.08 | 85, -0.18 | 4, -0.03 |
| 33.6 | A | 7, -0.05 | 83, -0.18 | 8, -0.06 |
| 34.8 | A | 7, -0.05 | 84, -0.18 | 4, -0.03 |
| 35.1 | A | 7, -0.05 | 84, -0.19 | 4, -0.04 |
| 35.6 | A | 7, -0.05 | 84, -0.19 | 5, -0.04 |
| 35.7 | A | 7, -0.05 | 82, -0.18 | 5, -0.04 |
| 36.1 | A | 5, -0.04 | 86, -0.19 | 6, -0.05 |
| 36.3 | A | 6, -0.05 | 88, -0.20 | 6, -0.04 |
| 37.2 | A | 6, -0.05 | 86, -0.20 | 7, -0.06 |
| 38.0 | A | 6, -0.05 | 88, -0.21 | 4, -0.03 |
| 38.2 | A | 6, -0.05 | 91, -0.22 | 2, -0.02 |
| 39.7 | A | 5, -0.04 | 88, -0.22 | 4, -0.04 |
| 40.3 | A | 3, -0.02 | 94, -0.24 | 1, -0.01 |
| 40.5 | A | 3, -0.03 | 91, -0.23 | 1, -0.01 |
| 40.8 | A | 6, -0.05 | 86, -0.22 | 7, -0.06 |
| 41.0 | A | 4, -0.04 | 93, -0.24 | 2, -0.01 |
| 41.2 | A | 3, -0.02 | 93, -0.24 | 2, -0.02 |
| 41.8 | A | 4, -0.03 | 93, -0.24 | 2, -0.02 |
| 42.9 | A | 7, -0.06 | 89, -0.24 | 3, -0.03 |
| 43.3 | A | 3, -0.02 | 93, -0.25 | 2, -0.02 |
| 43.7 | A | 2, -0.02 | 89, -0.24 | 7, -0.06 |
| 44.4 | A | 6, -0.05 | 90, -0.25 | 2, -0.02 |
| 45.0 | A | 6, -0.06 | 90, -0.26 | 3, -0.03 |
| 45.4 | A | 2, -0.02 | 97, -0.28 | 0, 0.00 |
| 45.6 | A | 0, 0.00 | 99, -0.28 | 0, 0.00 |
| 46.2 | A | 1, -0.01 | 97, -0.28 | 2, -0.02 |
| 46.8 | A | 2, -0.02 | 92, -0.27 | 6, -0.06 |
| 47.3 | A | 4, -0.04 | 95, -0.28 | 1, -0.01 |
| 48.0 | A | 3, -0.03 | 93, -0.28 | 4, -0.04 |
| 48.3 | A | 4, -0.04 | 95, -0.29 | 1, -0.01 |
| 48.8 | A | 3, -0.03 | 97, -0.30 | 0, 0.00 |
| 49.2 | A | 5, -0.05 | 91, -0.28 | 3, -0.03 |
| 50.2 | A | 2, -0.02 | 97, -0.31 | 1, -0.01 |
| 51.3 | A | 3, -0.03 | 93, -0.30 | 4, -0.04 |
| 51.6 | A | 4, -0.04 | 92, -0.30 | 3, -0.03 |
| 52.1 | A | 3, -0.03 | 95, -0.31 | 1, -0.01 |
| 53.0 | A | 7, -0.08 | 90, -0.30 | 1, -0.02 |
| 53.9 | A | 5, -0.06 | 92, -0.31 | 1, -0.01 |
| 55.4 | A | 2, -0.02 | 97, -0.34 | 1, -0.01 |
| 55.5 | A | 1, -0.01 | 98, -0.34 | 1, -0.01 |
| 62.6 | A | 2, -0.03 | 97, -0.38 | 1, -0.01 |
| 64.5 | A | 1, -0.01 | 98, -0.40 | 1, -0.02 |
| 66.9 | A | 0, -0.01 | 95, -0.40 | 1, -0.01 |
| 67.9 | A | 1, -0.01 | 96, -0.41 | 1, -0.01 |
| 69.9 | A | 1, -0.01 | 97, -0.42 | 2, -0.03 |
| 70.5 | A | 0, -0.01 | 92, -0.41 | 1, -0.02 |
| 71.6 | A | 0, -0.01 | 89, -0.40 | 2, -0.02 |
| 73.4 | A | 1, -0.01 | 93, -0.43 | 1, -0.01 |
| 74.1 | A | 1, -0.01 | 97, -0.45 | 0, 0.00 |
| 74.8 | A | 0, -0.01 | 98, -0.46 | 1, -0.02 |
| 75.9 | A | 1, -0.01 | 97, -0.46 | 1, -0.01 |
| 76.4 | A | 0, -0.01 | 98, -0.47 | 1, -0.02 |
| 77.3 | A | 0, -0.01 | 99, -0.48 | 0, 0.00 |
| 78.4 | A | 0, 0.00 | 99, -0.49 | 1, -0.01 |
| 78.8 | A | 0, -0.01 | 99, -0.49 | 1, -0.02 |
| 79.8 | A | 0, 0.00 | 99, -0.50 | 1, -0.01 |
| 80.0 | A | 0, -0.01 | 99, -0.50 | 1, -0.01 |
| 81.0 | A | 0, -0.01 | 98, -0.50 | 1, -0.03 |
| 81.3 | A | 1, -0.01 | 98, -0.50 | 2, -0.04 |
| 81.9 | A | 1, -0.02 | 85, -0.44 | 14, -0.23 |
| 82.3 | A | 0, -0.01 | 98, -0.50 | 2, -0.03 |
| 84.5 | A | 2, -0.04 | 88, -0.47 | 10, -0.20 |
| 84.6 | A | 3, -0.06 | 82, -0.44 | 15, -0.26 |
| 85.2 | A | 3, -0.06 | 84, -0.45 | 12, -0.23 |
| 85.7 | A | 5, -0.09 | 89, -0.48 | 6, -0.13 |
| 86.3 | A | 5, -0.11 | 90, -0.49 | 4, -0.07 |
| 87.1 | A | 10, -0.19 | 88, -0.48 | 2, -0.03 |
| 87.2 | A | 9, -0.18 | 88, -0.48 | 3, -0.05 |
| 87.5 | A | 9, -0.16 | 90, -0.50 | 1, -0.01 |
| 87.8 | A | 9, -0.18 | 88, -0.48 | 3, -0.05 |
| 88.0 | A | 12, -0.23 | 87, -0.48 | 1, -0.01 |
| 88.6 | A | 11, -0.21 | 88, -0.49 | 0, -0.01 |
| 88.7 | A | 11, -0.22 | 88, -0.49 | 1, -0.02 |
| 89.1 | A | 11, -0.21 | 88, -0.49 | 1, -0.02 |
| 89.3 | A | 12, -0.23 | 88, -0.49 | 0, -0.01 |
| 89.4 | A | 11, -0.20 | 88, -0.50 | 1, -0.02 |
| 89.7 | A | 11, -0.21 | 87, -0.49 | 2, -0.03 |
| 90.0 | A | 9, -0.17 | 88, -0.50 | 3, -0.06 |
| 90.1 | A | 9, -0.17 | 89, -0.50 | 2, -0.04 |
| 90.4 | A | 11, -0.21 | 87, -0.49 | 2, -0.04 |
| 90.7 | A | 11, -0.21 | 88, -0.50 | 1, -0.02 |
| 91.5 | A | 8, -0.15 | 89, -0.51 | 3, -0.05 |
| 92.2 | A | 9, -0.17 | 89, -0.52 | 2, -0.03 |
| 92.3 | A | 9, -0.18 | 89, -0.51 | 2, -0.04 |
| 93.0 | A | 10, -0.19 | 89, -0.52 | 2, -0.03 |
| 185.7 | A | 0, 0.00 | 100, -1.17 | 0, 0.00 |
| 212.3 | A | 0, 0.00 | 100, -1.33 | 0, 0.00 |
| 212.6 | A | 0, 0.00 | 100, -1.33 | 0, 0.00 |
| 220.3 | A | 0, 0.00 | 68, -0.93 | 0, 0.00 |
| 220.8 | A | 0, 0.00 | 68, -0.94 | 0, 0.00 |
| 221.5 | A | 0, 0.00 | 68, -0.94 | 0, 0.00 |
| 230.9 | A | 0, 0.00 | 100, -1.45 | 0, 0.00 |
| 231.0 | A | 0, 0.00 | 100, -1.45 | 0, 0.00 |
| 231.0 | A | 0, 0.00 | 100, -1.45 | 0, 0.00 |
| 231.2 | A | 0, 0.00 | 100, -1.45 | 0, 0.00 |
| 231.4 | A | 0, 0.00 | 100, -1.45 | 0, 0.00 |
| 231.5 | A | 0, 0.00 | 100, -1.45 | 0, 0.00 |
| 266.3 | A | 0, -0.01 | 54, -0.90 | 46, -2.59 |
| 268.7 | A | 0, -0.01 | 53, -0.89 | 47, -2.64 |
| 269.3 | A | 0, -0.01 | 53, -0.89 | 47, -2.66 |
| 270.0 | A | 0, -0.01 | 53, -0.89 | 47, -2.67 |
| 270.6 | A | 0, -0.01 | 52, -0.88 | 48, -2.72 |
| 271.9 | A | 0, -0.01 | 52, -0.89 | 47, -2.71 |
| 377.6 | A | 73, -5.80 | 27, -0.63 | 0, 0.00 |
| 378.0 | A | 73, -5.81 | 27, -0.63 | 0, 0.00 |
| 379.0 | A | 73, -5.83 | 27, -0.63 | 0, 0.00 |
| 380.1 | A | 73, -5.85 | 27, -0.63 | 0, 0.00 |
| 381.0 | A | 73, -5.85 | 27, -0.64 | 0, -0.01 |
| 381.2 | A | 73, -5.86 | 27, -0.63 | 0, 0.00 |
| 382.6 | A | 73, -5.88 | 27, -0.64 | 0, 0.00 |
| 383.8 | A | 73, -5.89 | 27, -0.64 | 0, 0.00 |
| 385.3 | A | 73, -5.92 | 27, -0.64 | 0, 0.00 |
| 386.1 | A | 73, -5.94 | 27, -0.64 | 0, 0.00 |
| 387.6 | A | 73, -5.97 | 26, -0.64 | 0, 0.00 |
| 388.0 | A | 73, -5.97 | 27, -0.64 | 0, 0.00 |
| 389.8 | A | 73, -5.99 | 27, -0.65 | 0, 0.00 |
| 390.5 | A | 74, -6.02 | 26, -0.65 | 0, 0.00 |
| 391.2 | A | 74, -6.03 | 26, -0.65 | 0, 0.00 |
| 392.4 | A | 74, -6.05 | 26, -0.65 | 0, 0.00 |
| 393.1 | A | 74, -6.06 | 26, -0.65 | 0, 0.00 |
| 394.1 | A | 74, -6.07 | 26, -0.65 | 0, 0.00 |

For a small change of mass, or a mode that the element dominates, and unless the mode mixes with a near one of its own symmetry, a shift is close to ω[√(1 − s(1 − m/m′)) − 1], where m and m′ are the two masses and s is the element's share of the kinetic energy. That is exact for a diatomic molecule, and for any mode to first order in the change of mass. For the mode at 394 cm⁻¹ (A) with ⁵⁰Ti that is 394.1 × [√(1 − 0.736 × 0.0416) − 1] = -6.08 cm⁻¹, against -6.07 from the whole matrix. The shifts are harmonic, and leave out the change of volume and the disorder of a mixture of isotopes.

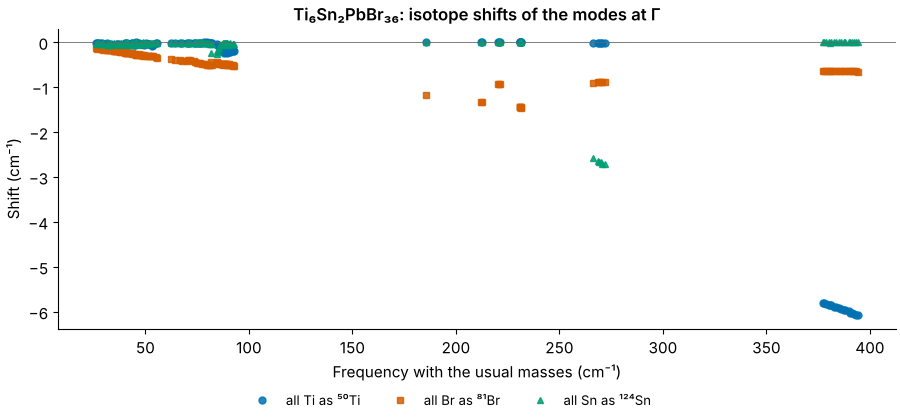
How far each real mode at Γ of ordering F1-10 (P1) moves when all atoms of one element are given another isotope's mass.

## Ordering F1-1 (I222)

It stands for 25% of the polymorph at 300 K. Its modes are its own, so what follows isn't averaged with other orderings.

The modes are from r²SCAN+rVV10, in our DFT code.

Changing an isotope changes the masses and leaves the force constants alone, so the shifts show which atoms each line belongs to. The dynamical matrix was built again from the force constants that were calculated for the vibrations at Γ, with each of the elements below in turn given another mass, and modes were paired by the overlap of their eigenvectors. A star marks a pair whose squared overlap is under 0.7, where the new mass mixes neighbouring modes and the shift means little. The masses are physical constants.

| Element | Usual mass (amu) | Substituted mass (amu) |
| --- | --- | --- |
| Ti | 47.867 | 49.945 |
| Br | 79.904 | 80.916 |
| Sn | 118.710 | 123.905 |

| cm⁻¹ | Symmetry | Ti's share (%), and shift with ⁵⁰Ti (cm⁻¹) | Br's share (%), and shift with ⁸¹Br (cm⁻¹) | Sn's share (%), and shift with ¹²⁴Sn (cm⁻¹) |
| --- | --- | --- | --- | --- |
| 25.4 | B1 | 2, -0.01 | 63, -0.10 | 6, -0.03 |
| 26.3 | B3 | 2, -0.01 | 83, -0.14 | 6, -0.04 |
| 26.4 | B2 | 2, -0.01 | 80, -0.13 | 5, -0.03 |
| 27.3 | A | 3, -0.02 | 77, -0.13 | 20, -0.12 |
| 29.1 | B2 | 3, -0.02 | 82, -0.15 | 7, -0.04 |
| 29.1 | B1 | 5, -0.03 | 86, -0.16 | 7, -0.04 |
| 29.5 | B3 | 4, -0.03 | 76, -0.14 | 6, -0.04 |
| 30.8 | B3 | 4, -0.02 | 87, -0.17 | 6, -0.04 |
| 32.4 | B3 | 6, -0.04 | 80, -0.16 | 7, -0.05 |
| 32.5 | B2 | 6, -0.04 | 80, -0.16 | 12, -0.09 |
| 33.7 | B3 | 11, -0.08 | 89, -0.19 | 0, 0.00 |
| 34.3 | A | 13, -0.10 | 86, -0.19 | 0, 0.00 |
| 34.3 | B1 | 13, -0.10 | 87, -0.19 | 0, 0.00 |
| 35.2 | B1 | 6, -0.05 | 87, -0.19 | 1, -0.01 |
| 35.5 | B3 | 9, -0.07 | 86, -0.19 | 3, -0.02 |
| 35.6 | B2 | 10, -0.08 | 87, -0.19 | 2, -0.01 |
| 35.8 | A | 5, -0.04 | 89, -0.20 | 6, -0.05 |
| 36.4 | B2 | 5, -0.04 | 74, -0.17 | 11, -0.09 |
| 36.6 | B1 | 2, -0.02 | 88, -0.20 | 6, -0.05 |
| 37.8 | B3 | 7, -0.06 | 88, -0.21 | 2, -0.02 |
| 38.4 | A | 10, -0.08 | 90, -0.22 | 0, 0.00 |
| 38.5 | B2 | 6, -0.05 | 88, -0.21 | 5, -0.04 |
| 39.8 | B3 | 1, -0.01 | 97, -0.24 | 1, -0.01 |
| 39.9 | B2 | 2, -0.02 | 93, -0.23 | 3, -0.02 |
| 40.2 | A | 3, -0.02 | 97, -0.25 | 0, 0.00 |
| 40.3 | B1 | 4, -0.03 | 95, -0.24 | 0, 0.00 |
| 40.9 | B1 | 3, -0.02 | 96, -0.25 | 1, -0.01 |
| 42.6 | B2 | 4, -0.04 | 81, -0.22 | 5, -0.05 |
| 42.6 | B1 | 6, -0.05 | 92, -0.25 | 1, -0.01 |
| 43.0 | A | 7, -0.07 | 91, -0.25 | 1, -0.01 |
| 43.3 | B3 | 3, -0.03 | 84, -0.23 | 12, -0.11 |
| 44.8 | B3 | 4, -0.04 | 83, -0.23 | 7, -0.07 |
| 45.7 | A | 9, -0.09 | 91, -0.26 | 0, 0.00 |
| 45.7 | B1 | 10, -0.10 | 90, -0.26 | 0, 0.00 |
| 46.0 | B2 | 1, -0.01 | 98, -0.28 | 0, 0.00 |
| 46.2 | B2 | 0, 0.00 | 100, -0.29 | 0, 0.00 |
| 46.5 | B3 | 2, -0.02 | 92, -0.27 | 5, -0.05 |
| 47.1 | B1 | 5, -0.05 | 92, -0.27 | 2, -0.02 |
| 48.4 | B3 | 1, -0.01 | 97, -0.30 | 1, -0.01 |
| 48.7 | B2 | 1, -0.01 | 98, -0.30 | 1, -0.02 |
| 49.3 | A | 2, -0.02 | 98, -0.30 | 0, 0.00 |
| 49.4 | B3 | 0, 0.00 | 100, -0.31 | 0, 0.00 |
| 50.7 | B1 | 6, -0.06 | 91, -0.29 | 1, -0.01 |
| 50.7 | A | 3, -0.04 | 97, -0.31 | 0, 0.00 |
| 51.3 | B1 | 1, -0.01 | 96, -0.31 | 1, -0.01 |
| 51.6 | A | 4, -0.05 | 90, -0.29 | 5, -0.06 |
| 52.1 | B1 | 2, -0.02 | 97, -0.32 | 1, -0.01 |
| 52.4 | B3 | 8, -0.09 | 84, -0.28 | 3, -0.03 |
| 53.3 | B2 | 8, -0.09 | 84, -0.28 | 8, -0.09 |
| 54.4 | B3 | 0, 0.00 | 99, -0.34 | 1, -0.01 |
| 56.2 | B2 | 0, 0.00 | 97, -0.34 | 2, -0.03 |
| 59.2 | A | 0, 0.00 | 96, -0.36 | 3, -0.04 |
| 61.5 | B1 | 0, 0.00 | 95, -0.37 | 0, 0.00 |
| 65.7 | A | 1, -0.01 | 99, -0.41 | 0, 0.00 |
| 70.0 | B1 | 0, -0.01 | 96, -0.42 | 2, -0.03 |
| 71.1 | B2 | 0, 0.00 | 88, -0.39 | 0, -0.01 |
| 71.4 | B3 | 0, -0.01 | 91, -0.41 | 0, 0.00 |
| 71.6 | B1 | 0, -0.01 | 90, -0.40 | 6, -0.09 |
| 72.2 | A | 0, -0.01 | 100, -0.45 | 0, 0.00 |
| 73.9 | B2 | 1, -0.02 | 98, -0.46 | 0, -0.01 |
| 74.3 | B3 | 2, -0.03 | 96, -0.45 | 0, -0.01 |
| 77.0 | B2 | 1, -0.01 | 96, -0.47 | 1, -0.02 |
| 77.0 | B3 | 1, -0.01 | 98, -0.47 | 1, -0.02 |
| 77.1 | A | 0, 0.00 | 100, -0.48 | 0, 0.00 |
| 78.0 | B2 | 0, 0.00 | 99, -0.49 | 0, -0.01 |
| 79.3 | A | 1, -0.01 | 99, -0.49 | 0, 0.00 |
| 79.6 | B1 | 1, -0.01 | 99, -0.49 | 1, -0.01 |
| 80.3 | A | 1, -0.01 | 99, -0.50 | 0, 0.00 |
| 80.3 | B1 | 1, -0.01 | 99, -0.50 | 0, 0.00 |
| 82.7 | A | 0, 0.00 | 100, -0.52 | 0, 0.00 |
| 82.9 | B2 | 1, -0.01 | 98, -0.51 | 2, -0.03 |
| 84.4 | B3 | 3, -0.05 | 83, -0.44 | 14, -0.25 |
| 84.5 | B1 | 2, -0.03 | 86, -0.46 | 11, -0.20 |
| 84.6 | B2 | 2, -0.05 | 84, -0.45 | 14, -0.24 |
| 85.5 | B2 | 3, -0.06 | 87, -0.46 | 10, -0.19 |
| 85.7 | B3 | 2, -0.05 | 83, -0.45 | 14, -0.27 |
| 85.8 | A | 4, -0.08 | 96, -0.52 | 0, 0.00 |
| 87.0 | A | 8, -0.15 | 87, -0.48 | 5, -0.09 |
| 87.5 | A | 8, -0.14 | 92, -0.50 | 0, 0.00 |
| 88.0 | B1 | 11, -0.21 | 88, -0.49 | 0, -0.01 |
| 88.2 | B2 | 11, -0.21 | 86, -0.48 | 3, -0.05 |
| 88.2 | B3 | 12, -0.23 | 88, -0.49 | 0, 0.00 |
| 88.3 | B1 | 12, -0.23 | 87, -0.48 | 1, -0.02 |
| 88.4 | B2 | 12, -0.23 | 88, -0.49 | 0, 0.00 |
| 88.4 | B1 | 13, -0.25 | 86, -0.48 | 0, 0.00 |
| 89.1 | A | 6, -0.11 | 87, -0.49 | 7, -0.13 |
| 89.2 | B3 | 12, -0.22 | 88, -0.49 | 0, -0.01 |
| 89.3 | B3 | 12, -0.22 | 88, -0.49 | 1, -0.01 |
| 90.1 | B3 | 10, -0.20 | 86, -0.49 | 3, -0.06 |
| 90.3 | B2 | 11, -0.21 | 86, -0.49 | 3, -0.05 |
| 90.3 | B1 | 10, -0.19 | 90, -0.51 | 0, 0.00 |
| 90.4 | A | 10, -0.19 | 90, -0.51 | 0, -0.01 |
| 91.3 | B3 | 9, -0.17 | 89, -0.51 | 2, -0.04 |
| 91.6 | B2 | 8, -0.15 | 89, -0.51 | 3, -0.06 |
| 92.0 | B1 | 10, -0.20 | 89, -0.52 | 0, -0.01 |
| 92.6 | A | 9, -0.18 | 89, -0.52 | 2, -0.03 |
| 186.2 | A | 0, 0.00 | 100, -1.17 | 0, 0.00 |
| 212.4 | A | 0, 0.00 | 100, -1.33 | 0, 0.00 |
| 212.6 | B1 | 0, 0.00 | 100, -1.33 | 0, 0.00 |
| 219.7 | B1 | 0, 0.00 | 68, -0.94 | 0, 0.00 |
| 221.7 | B2 | 0, 0.00 | 67, -0.94 | 0, 0.00 |
| 222.0 | B3 | 0, 0.00 | 67, -0.93 | 0, 0.00 |
| 230.8 | B2 | 0, 0.00 | 100, -1.45 | 0, 0.00 |
| 230.9 | A | 0, 0.00 | 100, -1.45 | 0, 0.00 |
| 231.0 | B1 | 0, 0.00 | 100, -1.45 | 0, 0.00 |
| 231.3 | B2 | 0, 0.00 | 100, -1.45 | 0, 0.00 |
| 231.3 | B3 | 0, 0.00 | 100, -1.45 | 0, 0.00 |
| 231.3 | A | 0, 0.00 | 100, -1.45 | 0, 0.00 |
| 266.3 | B1 | 0, 0.00 | 54, -0.90 | 46, -2.58 |
| 269.8 | B3 | 0, -0.01 | 53, -0.89 | 47, -2.67 |
| 270.0 | B2 | 0, -0.01 | 53, -0.89 | 47, -2.68 |
| 270.3 | B2 | 0, -0.01 | 53, -0.89 | 47, -2.69 |
| 270.5 | A | 0, -0.01 | 53, -0.89 | 47, -2.69 |
| 271.1 | B3 | 0, -0.01 | 52, -0.89 | 47, -2.71 |
| 376.7 | B1 | 73, -5.79 | 27, -0.63 | 0, 0.00 |
| 377.6 | B3 | 73, -5.79 | 27, -0.63 | 0, 0.00 |
| 380.5 | B1 | 73, -5.85 | 27, -0.63 | 0, 0.00 |
| 380.6 | A | 73, -5.86 | 27, -0.63 | 0, 0.00 |
| 380.9 | B3 | 73, -5.85 | 27, -0.63 | 0, 0.00 |
| 380.9 | B2 | 73, -5.86 | 27, -0.63 | 0, 0.00 |
| 381.2 | B2 | 73, -5.85 | 27, -0.64 | 0, -0.01 |
| 386.0 | B3 | 74, -5.96 | 26, -0.63 | 0, 0.00 |
| 386.4 | B1 | 73, -5.95 | 27, -0.64 | 0, 0.00 |
| 386.8 | A | 73, -5.95 | 27, -0.64 | 0, 0.00 |
| 387.9 | B3 | 73, -5.95 | 27, -0.65 | 0, -0.01 |
| 388.0 | B2 | 73, -5.97 | 26, -0.64 | 0, 0.00 |
| 388.9 | B3 | 74, -5.99 | 26, -0.64 | 0, 0.00 |
| 389.1 | B2 | 73, -5.98 | 27, -0.65 | 0, -0.01 |
| 390.6 | A | 74, -6.03 | 26, -0.64 | 0, 0.00 |
| 391.1 | B1 | 74, -6.03 | 26, -0.65 | 0, 0.00 |
| 393.0 | B1 | 74, -6.06 | 26, -0.65 | 0, 0.00 |
| 393.1 | A | 74, -6.06 | 26, -0.65 | 0, -0.01 |

For a small change of mass, or a mode that the element dominates, and unless the mode mixes with a near one of its own symmetry, a shift is close to ω[√(1 − s(1 − m/m′)) − 1], where m and m′ are the two masses and s is the element's share of the kinetic energy. That is exact for a diatomic molecule, and for any mode to first order in the change of mass. For the mode at 393 cm⁻¹ (B1) with ⁵⁰Ti that is 393.0 × [√(1 − 0.735 × 0.0416) − 1] = -6.06 cm⁻¹, against -6.06 from the whole matrix. The shifts are harmonic, and leave out the change of volume and the disorder of a mixture of isotopes.

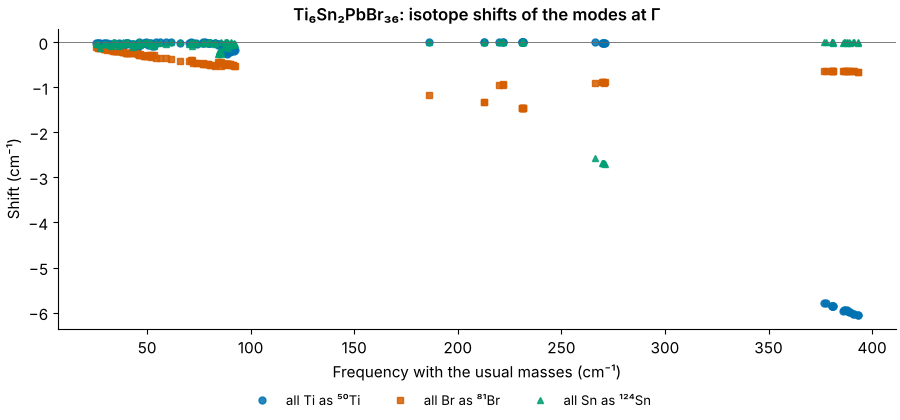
How far each real mode at Γ of ordering F1-1 (I222) moves when all atoms of one element are given another isotope's mass.

## Ordering F1-18 (P1)

It stands for 13% of the polymorph at 300 K. Its modes are its own, so what follows isn't averaged with other orderings.

The modes are from r²SCAN+rVV10, in our DFT code.

Changing an isotope changes the masses and leaves the force constants alone, so the shifts show which atoms each line belongs to. The dynamical matrix was built again from the force constants that were calculated for the vibrations at Γ, with each of the elements below in turn given another mass, and modes were paired by the overlap of their eigenvectors. A star marks a pair whose squared overlap is under 0.7, where the new mass mixes neighbouring modes and the shift means little. The masses are physical constants.

| Element | Usual mass (amu) | Substituted mass (amu) |
| --- | --- | --- |
| Ti | 47.867 | 49.945 |
| Br | 79.904 | 80.916 |
| Sn | 118.710 | 123.905 |

| cm⁻¹ | Symmetry | Ti's share (%), and shift with ⁵⁰Ti (cm⁻¹) | Br's share (%), and shift with ⁸¹Br (cm⁻¹) | Sn's share (%), and shift with ¹²⁴Sn (cm⁻¹) |
| --- | --- | --- | --- | --- |
| 26.0 | A | 4, -0.02 | 74, -0.12 | 2, -0.01 |
| 26.4 | A | 4, -0.02 | 81, -0.13 | 8, -0.05 |
| 27.5 | A | 2, -0.01 | 80, -0.14 | 6, -0.04 |
| 28.1 | A | 4, -0.03 | 80, -0.14 | 1, -0.01 |
| 28.4 | A | 4, -0.02 | 83, -0.15 | 13, -0.08 |
| 29.3 | A | 7, -0.04 | 85, -0.16 | 4, -0.03 |
| 30.1 | A | 6, -0.04 | 89, -0.17 | 5, -0.03 |
| 31.1 | A | 7, -0.04 | 77, -0.15 | 6, -0.04 |
| 31.7 | A | 10, -0.07 | 85, -0.17 | 3, -0.02 |
| 31.9 | A | 5, -0.04 | 84, -0.17 | 7, -0.05 |
| 32.6 | A | 10, -0.07 | 83, -0.17 | 6, -0.04 |
| 32.7 | A | 10, -0.07 | 86, -0.18 | 2, -0.01 |
| 32.9 | A | 5, -0.04 | 84, -0.17 | 7, -0.05 |
| 34.5 | A | 7, -0.05 | 83, -0.18 | 4, -0.03 |
| 34.9 | A | 5, -0.04 | 79, -0.17 | 6, -0.05 |
| 35.1 | A | 4, -0.03 | 77, -0.17 | 9, -0.07 |
| 35.8 | A | 8, -0.06 | 89, -0.20 | 3, -0.02 |
| 36.1 | A | 7, -0.05 | 90, -0.20 | 3, -0.02 |
| 36.3 | A | 7, -0.06 | 84, -0.19 | 4, -0.03 |
| 37.2 | A | 7, -0.06 | 86, -0.20 | 3, -0.02 |
| 37.4 | A | 6, -0.05 | 88, -0.21 | 4, -0.03 |
| 38.1 | A | 5, -0.04 | 85, -0.20 | 10, -0.08 |
| 39.0 | A | 3, -0.03 | 86, -0.21 | 7, -0.06 |
| 39.5 | A | 7, -0.06 | 85, -0.21 | 5, -0.04 |
| 40.1 | A | 5, -0.04 | 92, -0.23 | 2, -0.02 |
| 40.8 | A | 2, -0.02 | 96, -0.24 | 2, -0.02 |
| 40.9 | A | 3, -0.03 | 94, -0.24 | 2, -0.02 |
| 41.5 | A | 3, -0.03 | 93, -0.24 | 3, -0.02 |
| 41.9 | A | 3, -0.02 | 92, -0.24 | 4, -0.04 |
| 42.3 | A | 5, -0.04 | 92, -0.24 | 3, -0.03 |
| 42.9 | A | 4, -0.03 | 88, -0.24 | 3, -0.03 |
| 43.3 | A | 2, -0.02 | 95, -0.26 | 3, -0.03 |
| 43.9 | A | 4, -0.04 | 90, -0.25 | 4, -0.04 |
| 45.0 | A | 7, -0.07 | 90, -0.26 | 3, -0.03 |
| 45.3 | A | 2, -0.01 | 98, -0.28 | 0, 0.00 |
| 45.7 | A | 2, -0.02 | 95, -0.27 | 2, -0.02 |
| 45.9 | A | 2, -0.02 | 97, -0.28 | 1, -0.01 |
| 46.2 | A | 3, -0.03 | 93, -0.27 | 2, -0.02 |
| 47.1 | A | 3, -0.03 | 90, -0.27 | 5, -0.05 |
| 47.5 | A | 4, -0.04 | 93, -0.28 | 2, -0.02 |
| 47.7 | A | 3, -0.03 | 96, -0.29 | 1, -0.01 |
| 48.3 | A | 2, -0.02 | 97, -0.29 | 1, -0.01 |
| 48.9 | A | 3, -0.03 | 94, -0.29 | 3, -0.03 |
| 50.6 | A | 2, -0.02 | 96, -0.31 | 1, -0.01 |
| 50.9 | A | 4, -0.04 | 95, -0.30 | 1, -0.01 |
| 51.5 | A | 3, -0.03 | 95, -0.31 | 1, -0.02 |
| 52.1 | A | 4, -0.05 | 93, -0.30 | 2, -0.02 |
| 53.2 | A | 6, -0.07 | 93, -0.31 | 1, -0.01 |
| 53.8 | A | 5, -0.05 | 90, -0.30 | 5, -0.06 |
| 54.3 | A | 1, -0.01 | 99, -0.34 | 0, 0.00 |
| 54.9 | A | 2, -0.03 | 97, -0.33 | 1, -0.01 |
| 62.8 | A | 3, -0.04 | 97, -0.38 | 0, 0.00 |
| 65.2 | A | 1, -0.02 | 97, -0.40 | 1, -0.01 |
| 66.4 | A | 0, -0.01 | 92, -0.39 | 0, 0.00 |
| 69.0 | A | 1, -0.01 | 94, -0.41 | 0, -0.01 |
| 69.5 | A | 1, -0.02 | 95, -0.42 | 1, -0.01 |
| 70.4 | A | 1, -0.01 | 94, -0.42 | 0, 0.00 |
| 71.4 | A | 1, -0.01 | 96, -0.43 | 0, -0.01 |
| 72.5 | A | 0, -0.01 | 97, -0.44 | 1, -0.02 |
| 73.3 | A | 0, -0.01 | 89, -0.41 | 3, -0.04 |
| 74.4 | A | 0, -0.01 | 97, -0.45 | 2, -0.03 |
| 75.6 | A | 0, -0.01 | 97, -0.46 | 1, -0.02 |
| 76.1 | A | 1, -0.01 | 98, -0.47 | 1, -0.01 |
| 76.9 | A | 0, -0.01 | 98, -0.47 | 1, -0.01 |
| 78.1 | A | 0, -0.01 | 98, -0.48 | 1, -0.02 |
| 78.9 | A | 0, 0.00 | 98, -0.49 | 1, -0.03 |
| 79.7 | A | 0, 0.00 | 99, -0.50 | 0, -0.01 |
| 80.4 | A | 0, -0.01 | 99, -0.50 | 0, -0.01 |
| 80.6 | A | 0, -0.01 | 98, -0.50 | 1, -0.02 |
| 81.1 | A | 1, -0.01 | 98, -0.50 | 1, -0.02 |
| 81.8 | A | 0, -0.01 | 99, -0.51 | 1, -0.01 |
| 84.0 | A | 3, -0.05 | 85, -0.45 | 12, -0.23 |
| 84.7 | A | 2, -0.04 | 86, -0.46 | 12, -0.22 |
| 85.1 | A | 2, -0.04 | 85, -0.45 | 13, -0.25 |
| 85.5 | A | 4, -0.09 | 85, -0.45 | 11, -0.20 |
| 85.7 | A | 5, -0.09 | 85, -0.46 | 10, -0.19 |
| 86.1 | A | 4, -0.07 | 89, -0.49 | 7, -0.17 |
| 86.2 | A | 3, -0.06 | 89, -0.48 | 8, -0.09 |
| 87.3 | A | 11, -0.20 | 88, -0.48 | 1, -0.02 |
| 87.4 | A | 10, -0.19 | 88, -0.48 | 2, -0.03 |
| 87.6 | A | 11, -0.20 | 87, -0.48 | 2, -0.03 |
| 88.1 | A | 11, -0.20 | 87, -0.48 | 2, -0.03 |
| 88.2 | A | 11, -0.21 | 88, -0.49 | 1, -0.01 |
| 88.4 | A | 11, -0.21 | 88, -0.49 | 1, -0.02 |
| 88.7 | A | 12, -0.22 | 88, -0.49 | 0, 0.00 |
| 88.9 | A | 12, -0.22 | 88, -0.49 | 0, -0.01 |
| 89.2 | A | 11, -0.21 | 89, -0.50 | 0, -0.01 |
| 89.4 | A | 9, -0.18 | 89, -0.50 | 2, -0.04 |
| 89.6 | A | 11, -0.20 | 88, -0.50 | 1, -0.02 |
| 89.9 | A | 10, -0.20 | 89, -0.50 | 1, -0.02 |
| 90.1 | A | 11, -0.22 | 87, -0.49 | 1, -0.02 |
| 90.8 | A | 11, -0.21 | 87, -0.50 | 1, -0.03 |
| 91.2 | A | 9, -0.17 | 89, -0.51 | 2, -0.04 |
| 91.9 | A | 10, -0.19 | 89, -0.52 | 1, -0.01 |
| 92.1 | A | 10, -0.19 | 89, -0.51 | 1, -0.03 |
| 92.9 | A | 10, -0.19 | 89, -0.52 | 1, -0.02 |
| 186.6 | A | 0, 0.00 | 100, -1.17 | 0, 0.00 |
| 212.0 | A | 0, 0.00 | 100, -1.33 | 0, 0.00 |
| 212.9 | A | 0, 0.00 | 100, -1.33 | 0, 0.00 |
| 220.4 | A | 0, 0.00 | 67, -0.93 | 0, 0.00 |
| 221.5 | A | 0, 0.00 | 68, -0.94 | 0, 0.00 |
| 222.9 | A | 0, 0.00 | 68, -0.95 | 0, 0.00 |
| 230.9 | A | 0, 0.00 | 100, -1.45 | 0, 0.00 |
| 230.9 | A | 0, 0.00 | 100, -1.45 | 0, 0.00 |
| 231.0 | A | 0, 0.00 | 100, -1.45 | 0, 0.00 |
| 231.2 | A | 0, 0.00 | 100, -1.45 | 0, 0.00 |
| 231.4 | A | 0, 0.00 | 100, -1.45 | 0, 0.00 |
| 231.5 | A | 0, 0.00 | 100, -1.45 | 0, 0.00 |
| 266.5 | A | 0, 0.00 | 53, -0.89 | 47, -2.62 |
| 267.9 | A | 0, -0.01 | 53, -0.90 | 46, -2.62 |
| 268.6 | A | 0, -0.01 | 53, -0.89 | 47, -2.64 |
| 269.9 | A | 0, -0.01 | 53, -0.89 | 47, -2.67 |
| 271.8 | A | 0, -0.01 | 52, -0.89 | 47, -2.71 |
| 273.2 | A | 0, -0.01 | 53, -0.90 | 47, -2.71 |
| 378.1 | A | 73, -5.81 | 27, -0.63 | 0, 0.00 |
| 378.6 | A | 73, -5.82 | 27, -0.63 | 0, 0.00 |
| 378.7 | A | 73, -5.82 | 27, -0.63 | 0, 0.00 |
| 379.3 | A | 73, -5.83 | 27, -0.63 | 0, 0.00 |
| 380.2 | A | 74, -5.86 | 26, -0.63 | 0, 0.00 |
| 381.2 | A | 73, -5.85 | 27, -0.64 | 0, -0.01 |
| 383.1 | A | 74, -5.90 | 26, -0.63 | 0, -0.01 |
| 384.8 | A | 73, -5.93 | 26, -0.64 | 0, 0.00 |
| 385.5 | A | 73, -5.92 | 27, -0.64 | 0, 0.00 |
| 386.0 | A | 73, -5.93 | 27, -0.64 | 0, 0.00 |
| 386.8 | A | 73, -5.95 | 27, -0.64 | 0, 0.00 |
| 387.8 | A | 73, -5.96 | 27, -0.64 | 0, 0.00 |
| 388.9 | A | 73, -5.99 | 26, -0.64 | 0, 0.00 |
| 390.7 | A | 73, -6.01 | 27, -0.65 | 0, 0.00 |
| 392.3 | A | 74, -6.05 | 26, -0.65 | 0, 0.00 |
| 392.8 | A | 74, -6.06 | 26, -0.65 | 0, 0.00 |
| 393.4 | A | 74, -6.06 | 26, -0.65 | 0, 0.00 |
| 394.3 | A | 74, -6.08 | 26, -0.65 | 0, 0.00 |

For a small change of mass, or a mode that the element dominates, and unless the mode mixes with a near one of its own symmetry, a shift is close to ω[√(1 − s(1 − m/m′)) − 1], where m and m′ are the two masses and s is the element's share of the kinetic energy. That is exact for a diatomic molecule, and for any mode to first order in the change of mass. For the mode at 394 cm⁻¹ (A) with ⁵⁰Ti that is 394.3 × [√(1 − 0.735 × 0.0416) − 1] = -6.08 cm⁻¹, against -6.08 from the whole matrix. The shifts are harmonic, and leave out the change of volume and the disorder of a mixture of isotopes.

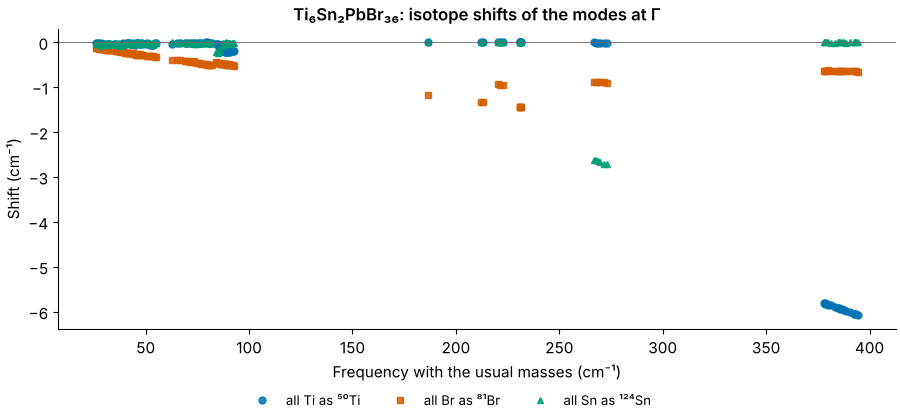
How far each real mode at Γ of ordering F1-18 (P1) moves when all atoms of one element are given another isotope's mass.
